# Charges and bonding: AcV9Sn2, polymorph F1 (part 1 of 2)

AcV9Sn2 is treated as an alloy, with no charges.

Values are weighted means over 2 orderings of this polymorph, ordering F1-1 (P-3m1) (86%) and ordering F1-2 (P-3m1) (14%), which together stand for 100% of its weight at 300 K. Each one's share includes the orderings that it stands for, which have no DFT of their own.

Bader's analysis divides space at the surfaces across which the electron density has no gradient, so that each nucleus has a basin. The basins were found in the density of all electrons, rebuilt from the projector-augmented waves, with the weights of Yu and Trinkle in critic2. The smooth valence density was then added up in them, since a grid can't resolve the cusps at the nuclei.

## Ordering F1-1 (P-3m1)

The cell has 12 atoms, and these vectors in Å, which fix the axes x, y and z and all fractional coordinates: a₁ = (4.3729, 0.0000, 0.0000); a₂ = (-2.1864, 3.7870, 0.0000); a₃ = (0.0000, 0.0000, 13.0833). The density is that of r²SCAN+rVV10 in VASP at 600 eV, on a 9×9×3 mesh of k-points, and is tabulated on a grid of 64×64×192 points. No Hubbard U is added. The spins are in the lowest collinear order that was found for a cell of 12 atoms, with opposed sublattices.

```
       N       E                     dE             d eps       ncg     rms          rms(c)
DAV:   1     0.458316828033E+04    0.45832E+04   -0.62542E+04 75110   0.805E+03
DAV:   2     0.123631591785E+04   -0.33469E+04   -0.32055E+04 87380   0.254E+03
DAV:   3     0.131288071248E+02   -0.12232E+04   -0.11811E+04 90260   0.136E+03
DAV:   4    -0.264815684428E+03   -0.27794E+03   -0.26417E+03 90320   0.688E+02
DAV:   5    -0.320337921779E+03   -0.55522E+02   -0.51906E+02 88870   0.324E+02
DAV:   6    -0.339492546141E+03   -0.19155E+02   -0.18227E+02 92720   0.185E+02    0.473E+01
DAV:   7    -0.258386070190E+03    0.81106E+02   -0.13216E+02 88380   0.150E+02    0.260E+01
DAV:   8    -0.260219785169E+03   -0.18337E+01   -0.50426E+01 92660   0.763E+01    0.199E+01
DAV:   9    -0.259879714368E+03    0.34007E+00   -0.20894E+01 92400   0.499E+01    0.128E+01
DAV:  10    -0.261345851270E+03   -0.14661E+01   -0.12698E+01 89460   0.443E+01    0.103E+01
DAV:  11    -0.260825160871E+03    0.52069E+00   -0.45577E+00 92150   0.259E+01    0.524E+00
DAV:  12    -0.261078464667E+03   -0.25330E+00   -0.30641E+00 91790   0.178E+01    0.439E+00
DAV:  13    -0.261100328419E+03   -0.21864E-01   -0.14803E+00 89160   0.151E+01    0.154E+00
DAV:  14    -0.261162744574E+03   -0.62416E-01   -0.50749E-01 91060   0.696E+00    0.144E+00
DAV:  15    -0.261183996779E+03   -0.21252E-01   -0.23041E-01 92170   0.501E+00    0.113E+00
DAV:  16    -0.261213541779E+03   -0.29545E-01   -0.14398E-01 92720   0.311E+00    0.994E-01
DAV:  17    -0.261250042902E+03   -0.36501E-01   -0.20280E-01 91960   0.329E+00    0.616E-01
DAV:  18    -0.261270675775E+03   -0.20633E-01   -0.18846E-01 92600   0.316E+00    0.395E-01
DAV:  19    -0.261278108541E+03   -0.74328E-02   -0.64330E-02 89110   0.256E+00    0.330E-01
DAV:  20    -0.261283452296E+03   -0.53438E-02   -0.41951E-02 92700   0.141E+00    0.243E-01
DAV:  21    -0.261287435063E+03   -0.39828E-02   -0.37625E-02 92630   0.140E+00    0.138E-01
DAV:  22    -0.261288444406E+03   -0.10093E-02   -0.14430E-02 90320   0.117E+00    0.176E-01
DAV:  23    -0.261289971418E+03   -0.15270E-02   -0.12059E-02 90510   0.699E-01    0.868E-02
DAV:  24    -0.261290798483E+03   -0.82706E-03   -0.72182E-03 89340   0.652E-01    0.658E-02
DAV:  25    -0.261291149381E+03   -0.35090E-03   -0.31178E-03 84320   0.419E-01    0.598E-02
DAV:  26    -0.261291402483E+03   -0.25310E-03   -0.25421E-03 78920   0.339E-01    0.334E-02
DAV:  27    -0.261291556476E+03   -0.15399E-03   -0.13818E-03 66170   0.294E-01    0.266E-02
DAV:  28    -0.261291650623E+03   -0.94147E-04   -0.90885E-04 59060   0.214E-01    0.188E-02
DAV:  29    -0.261291711181E+03   -0.60558E-04   -0.59632E-04 58410   0.190E-01    0.119E-02
DAV:  30    -0.261291746601E+03   -0.35420E-04   -0.37587E-04 57040   0.153E-01    0.839E-03
DAV:  31    -0.261291772110E+03   -0.25509E-04   -0.24518E-04 57960   0.132E-01    0.764E-03
DAV:  32    -0.261291792054E+03   -0.19944E-04   -0.20894E-04 61370   0.112E-01    0.664E-03
DAV:  33    -0.261291803932E+03   -0.11879E-04   -0.10820E-04 56080   0.100E-01    0.564E-03
DAV:  34    -0.261291812537E+03   -0.86050E-05   -0.92860E-05 53700   0.759E-02    0.557E-03
DAV:  35    -0.261291820308E+03   -0.77710E-05   -0.95136E-05 58630   0.843E-02    0.429E-03
DAV:  36    -0.261291824513E+03   -0.42051E-05   -0.34591E-05 51590   0.734E-02    0.500E-03
DAV:  37    -0.261291827689E+03   -0.31755E-05   -0.10362E-04 56290   0.697E-02    0.462E-03
DAV:  38    -0.261291832302E+03   -0.46130E-05   -0.34042E-05 51370   0.762E-02    0.246E-03
DAV:  39    -0.261291833639E+03   -0.13371E-05   -0.12993E-05 41670   0.405E-02
   1 F= -.26129183E+03 E0= -.26127359E+03  d E =-.364871E-01  mag=     2.7088
```

This is critic2's table, with the atoms in order of atomic number. Volumes are in bohr³, each of 0.14818 Å³. The last column has the valence electrons in each basin, and the columns cp, ncp and mult, which label the sites, aren't used. Nor are Pop and Lap, the sums of the whole density and its Laplacian, which the cusps spoil.

```
* Integrated atomic properties
# Integrable properties 1 to 4
# Id   cp   ncp   Name  Z   mult     Volume            Pop             Lap          electrons
  1    1    1      V    23  --   9.91842050E+01  2.22860762E+01  3.72577096E+00  1.28823257E+01
  2    2    2      V    23  --   8.79996962E+01  2.18016523E+01 -7.02136054E-01  1.28019970E+01
  3    3    3      V    23  --   8.89643892E+01  2.24127655E+01 -4.73883525E+01  1.29759139E+01
  4    4    3      V    23  --   8.89642418E+01  2.24127564E+01 -4.73882296E+01  1.29759108E+01
  5    5    2      V    23  --   8.79996375E+01  2.18016450E+01 -7.02440167E-01  1.28019983E+01
  6    6    1      V    23  --   9.91847270E+01  2.22861027E+01  3.72599245E+00  1.28823384E+01
  7    7    4      V    23  --   8.97982071E+01  3.93313898E+01 -4.80081106E+01  1.28713816E+01
  8    8    5      V    23  --   9.44315722E+01  2.38262113E+01  5.71585399E+02  1.27837207E+01
  9    9    5      V    23  --   9.44311168E+01  2.38261711E+01  5.71600660E+02  1.27837112E+01
  10   10   6      Sn   50  --   2.18141166E+02  4.94449078E+01 -7.51736349E+02  1.53791514E+01
  11   11   6      Sn   50  --   2.18141252E+02  4.94449103E+01 -7.51920330E+02  1.53791534E+01
  12   12   7      Ac   89  --   1.94872436E+02  8.76653967E+03  4.97208126E+02  9.48239656E+00
------------------------------------------------------------------------------------------------
  Sum                            1.46211265E+03  9.08541426E+03  1.01817932E-08  1.55999999E+02
```

critic2 took 1.5 s, reading the grids included, with 16 threads (AMD EPYC).

The basins hold 156.000 of the cell's 156 valence electrons, and fill 216.66 of its 216.66 Å³. An atom's charge is the valence count that the calculation gives it, less the electrons N in its basin. Its radius is that of a sphere of the basin's volume.

The moments are sums of VASP's spin density in soft-edged spheres round the atoms, as large as can be without overlapping (radii V 1.06 Å). They miss the spin between the spheres, so they can lie below VASP's projected moments.

| Site | Atoms | Fractional position | Valence | N | Charge (e) | Volume (Å³) | Radius (Å) | Moment in a sphere (μB) |
| --- | --- | --- | --- | --- | --- | --- | --- | --- |
| Ac | 1 | 0.000 0.000 0.500 | 11 | 9.482 | +1.518 | 28.88 | 1.90 | -0.01 |
| V1 | 2 | 0.333 0.667 0.760 | 13 | 12.882 | +0.118 | 14.70 | 1.52 | +1.38, +1.38 |
| V2 | 2 | 0.333 0.667 0.122 | 13 | 12.802 | +0.198 | 13.04 | 1.46 | -1.15, -1.15 |
| V3 | 2 | 0.333 0.667 0.938 | 13 | 12.976 | +0.024 | 13.18 | 1.47 | -0.01, -0.01 |
| V4 | 1 | 0.000 0.000 0.000 | 13 | 12.871 | +0.129 | 13.31 | 1.47 | +0.55 |
| V5 | 2 | 0.000 0.000 0.804 | 13 | 12.784 | +0.216 | 13.99 | 1.49 | +0.55, +0.55 |
| Sn | 2 | 0.333 0.667 0.331 | 14 | 15.379 | -1.379 | 32.33 | 1.98 | -0.03, -0.03 |

For an error bar the charges were found again in r²SCAN with lighter settings: 500 eV, a 6×6×2 mesh, a grid of 54×54×160 points and no rVV10.

```
* Integrated atomic properties
# Integrable properties 1 to 4
# Id   cp   ncp   Name  Z   mult     Volume            Pop             Lap          electrons
  1    1    1      V    23  --   9.87892943E+01  2.24140288E+01 -4.93894564E+00  1.28660706E+01
  2    2    2      V    23  --   8.78570533E+01  2.22588933E+01  4.04959181E+00  1.27970600E+01
  3    3    3      V    23  --   8.92839329E+01  3.41629211E+01 -4.20747984E+01  1.29863594E+01
  4    4    3      V    23  --   8.92839329E+01  3.41629211E+01 -4.20747984E+01  1.29863594E+01
  5    5    2      V    23  --   8.78570533E+01  2.22588933E+01  4.04959187E+00  1.27970600E+01
  6    6    1      V    23  --   9.87892943E+01  2.24140288E+01 -4.93894532E+00  1.28660706E+01
  7    7    4      V    23  --   8.97395186E+01  5.15847203E+01  5.19072081E+02  1.28690096E+01
  8    8    5      V    23  --   9.49301262E+01  2.24949554E+01 -1.05195459E+02  1.27994093E+01
  9    9    5      V    23  --   9.49301262E+01  2.24949554E+01 -1.05195422E+02  1.27994093E+01
  10   10   6      Sn   50  --   2.18017540E+02  3.43357899E+02  1.48835382E+03  1.53780544E+01
  11   11   6      Sn   50  --   2.18017540E+02  3.43357899E+02  1.48835380E+03  1.53780544E+01
  12   12   7      Ac   89  --   1.94617236E+02  1.47215806E+04 -3.19946052E+03  9.47708723E+00
------------------------------------------------------------------------------------------------
  Sum                            1.46211265E+03  1.56625427E+04  4.66570782E-09  1.56000004E+02
```

critic2 took 1.0 s, reading the grids included, with 16 threads (AMD EPYC).

The error bar is the size of the change in each element's mean. It covers the settings, but neither the functional nor the choice of how to divide space.

| Element | First run (e) | Lighter settings (e) | ± |
| --- | --- | --- | --- |
| Ac | +1.518 | +1.523 | 0.005 |
| V | +0.138 | +0.137 | 0.001 |
| Sn | -1.379 | -1.378 | 0.001 |

Hirshfeld's rule divides space otherwise. It shares the density at each point among the atoms in proportion to their free, neutral densities, and usually gives smaller charges. Here it was applied to the smooth valence density of the first run.

```
* Integrated atomic properties
# Integrable properties 1 to 4
# Id   cp   ncp   Name  Z   mult     Volume            Pop             Lap          electrons
  1    1    1      V    23  --   1.08715637E+02  2.24525925E+01  1.57649377E-01  1.30352506E+01
  2    2    2      V    23  --   9.33134905E+01  2.20043593E+01  1.14241444E-01  1.29998426E+01
  3    3    3      V    23  --   9.08894683E+01  2.24688810E+01  1.42704560E-03  1.30316703E+01
  4    4    3      V    23  --   9.08894683E+01  2.24688778E+01  1.42818350E-03  1.30316716E+01
  5    5    2      V    23  --   9.33134905E+01  2.20043547E+01  1.14245994E-01  1.29998430E+01
  6    6    1      V    23  --   1.08715637E+02  2.24525992E+01  1.57639425E-01  1.30352465E+01
  7    7    4      V    23  --   9.26380328E+01  3.94550966E+01 -6.35711816E-02  1.29949390E+01
  8    8    5      V    23  --   1.02458048E+02  2.40532852E+01  1.66854184E-01  1.30038178E+01
  9    9    5      V    23  --   1.02458048E+02  2.40532628E+01  1.66862729E-01  1.30038207E+01
  10   10   6      Sn   50  --   1.54089894E+02  4.80923507E+01 -9.71492289E-01  1.40531717E+01
  11   11   6      Sn   50  --   1.54089894E+02  4.80923506E+01 -9.71502094E-01  1.40531710E+01
  12   12   7      Ac   89  --   2.70541540E+02  8.76781625E+03  1.12621482E+00  1.07575541E+01
------------------------------------------------------------------------------------------------
  Sum                            1.46211265E+03  9.08541426E+03 -2.36046325E-06  1.55999999E+02
```

critic2 took 6.4 s, reading the grids included, with 16 threads (AMD EPYC).

| Element | Valence | Mean N | Hirshfeld charge (e) | Bader charge (e) |
| --- | --- | --- | --- | --- |
| Ac | 11 | 10.758 | +0.242 | +1.518 |
| V | 13 | 13.015 | -0.015 | +0.138 |
| Sn | 14 | 14.053 | -0.053 | -1.379 |

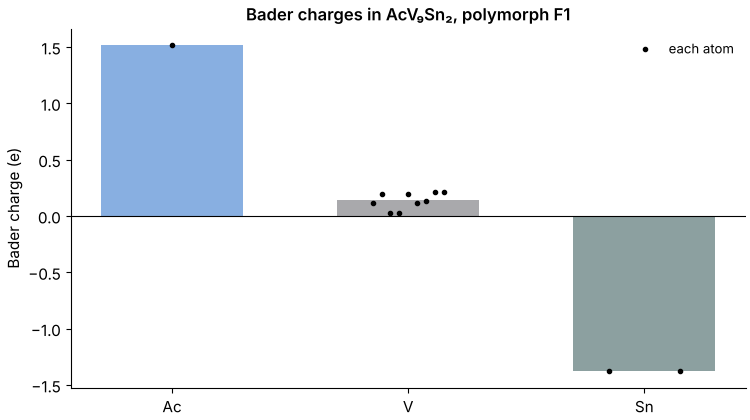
Ordering F1-1 (P-3m1). The Bader charge of each atom (dots) and each element's mean (bars).

Neighbours are pairs with no third atom in the sphere that they span, and within 1.2 times either atom's nearest distance, with each distance scaled by the two covalent radii. A contact with under a fifth of the density of the densest one between the same elements is left out, as is one whose line dips twice. Along each pair's straight line the density of all electrons was interpolated, and its least value found. That lies close to the bond critical point of an unbent bond. It is low where closed shells touch, and higher where electrons are shared. Its place divides the distance into two radii.

| Pair | Distance (Å) | In the cell | Least density (e/Å³) | First radius (Å) | Second radius (Å) |
| --- | --- | --- | --- | --- | --- |
| V1–V3 | 2.334 | 2 | 0.449 | 1.14 | 1.19 |
| V2–V3 | 2.404 | 2 | 0.387 | 1.18 | 1.23 |
| V4–V5 | 2.569 | 2 | 0.329 | 1.28 | 1.28 |
| V1–V5 | 2.589 | 6 | 0.302 | 1.27 | 1.32 |
| V2–V3 | 2.644 | 6 | 0.274 | 1.32 | 1.32 |
| V3–V4 | 2.651 | 6 | 0.270 | 1.33 | 1.33 |
| V2–V5 | 2.706 | 6 | 0.260 | 1.33 | 1.38 |
| V2–V4 | 2.986 | 6 | 0.240 | 1.52 | 1.46 |
| V3–V5 | 3.077 | 6 | 0.236 | 1.54 | 1.54 |
| V2–Sn | 2.738 | 2 | 0.262 | 1.23 | 1.51 |
| V1–Sn | 2.790 | 6 | 0.262 | 1.26 | 1.53 |
| V5–Sn | 3.079 | 6 | 0.198 | 1.29 | 1.79 |
| Ac–Sn | 3.355 | 6 | 0.166 | 1.68 | 1.68 |
| Ac–V5 | 3.972 | 2 | 0.075 | 1.95 | 2.03 |
| Ac–Ac | 4.373 | 3 | 0.057 | 2.19 | 2.19 |

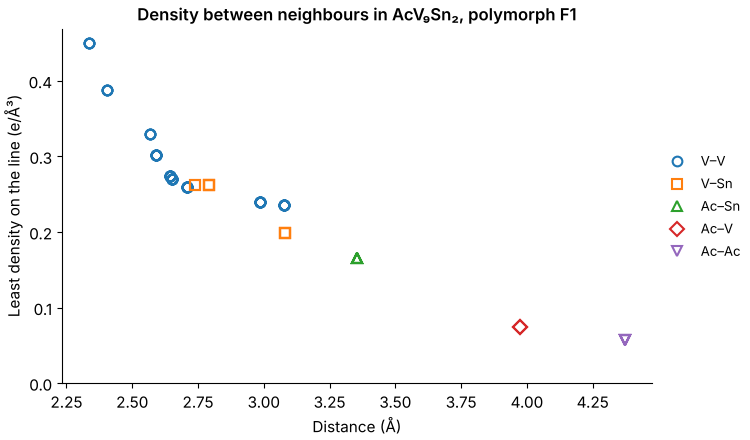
Ordering F1-1 (P-3m1). The least electron density on the straight line between each pair of neighbours, against their distance.

This is the density in e/Å³ along the densest contact of each pair of elements, against the share of the way from the first atom to the second.

| Share | V–V, 2.33 Å | V–Sn, 2.79 Å | Ac–Sn, 3.35 Å | Ac–V, 3.97 Å | Ac–Ac, 4.37 Å |
| --- | --- | --- | --- | --- | --- |
| 0.15 | 12.9 | 10.1 | 13.9 | 6.6 | 4.36 |
| 0.20 | 8.04 | 4.71 | 3.95 | 2.14 | 1.54 |
| 0.25 | 4.09 | 1.9 | 1.77 | 0.969 | 0.651 |
| 0.30 | 1.98 | 0.795 | 0.926 | 0.435 | 0.272 |
| 0.35 | 1.03 | 0.406 | 0.49 | 0.198 | 0.125 |
| 0.40 | 0.63 | 0.287 | 0.277 | 0.107 | 0.0757 |
| 0.45 | 0.482 | 0.262 | 0.186 | 0.0792 | 0.0605 |
| 0.50 | 0.45 | 0.276 | 0.166 | 0.0749 | 0.0573 |
| 0.55 | 0.499 | 0.32 | 0.185 | 0.0814 | 0.0605 |
| 0.60 | 0.671 | 0.413 | 0.236 | 0.0936 | 0.0757 |
| 0.65 | 1.1 | 0.621 | 0.336 | 0.117 | 0.125 |
| 0.70 | 2.1 | 1.19 | 0.552 | 0.173 | 0.272 |
| 0.75 | 4.29 | 2.94 | 1.19 | 0.353 | 0.651 |
| 0.80 | 8.34 | 8.26 | 3.58 | 1.09 | 1.54 |
| 0.85 | 13.3 | 20.3 | 12.2 | 3.97 | 4.36 |

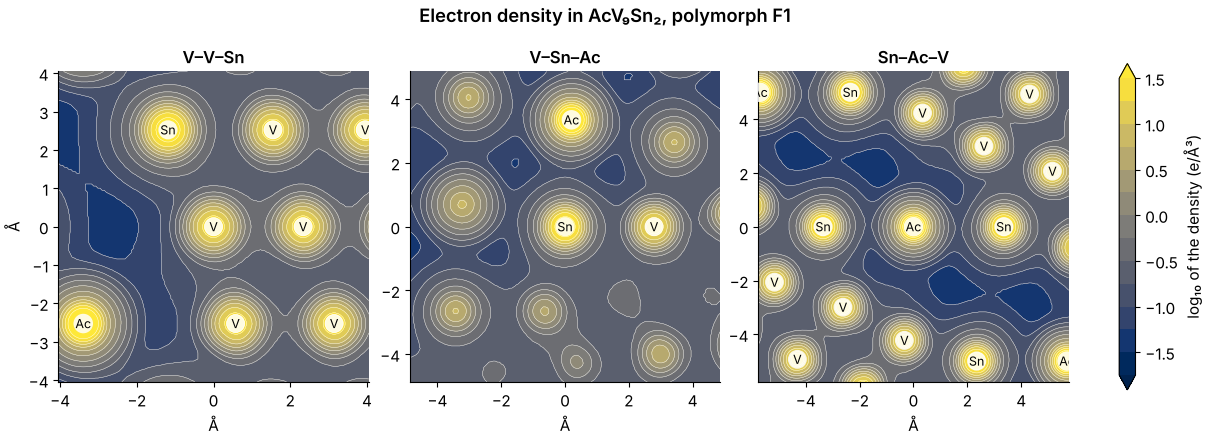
Ordering F1-1 (P-3m1). The density of all electrons in planes through V–V–Sn, V–Sn–Ac and Sn–Ac–V, with contours a quarter of a decade apart. Atoms within 0.35 Å of a plane are labelled.

The electron localisation function, ELF, is near 1 where electrons pair, 0.5 in a uniform gas, and near 0 between closed shells. It was found from the smooth valence orbitals, as the mean of the two spins', on a grid of 28×28×80 points, so it is only qualitative near a nucleus, and means nothing inside the cores. These are its values along the same lines.

| Share | V–V | V–Sn | Ac–Sn | Ac–V | Ac–Ac |
| --- | --- | --- | --- | --- | --- |
| 0.25 | 0.72 | 0.57 | 0.84 | 0.82 | 0.76 |
| 0.30 | 0.55 | 0.28 | 0.79 | 0.64 | 0.45 |
| 0.35 | 0.33 | 0.13 | 0.62 | 0.27 | 0.14 |
| 0.40 | 0.22 | 0.14 | 0.33 | 0.09 | 0.08 |
| 0.45 | 0.22 | 0.26 | 0.18 | 0.07 | 0.09 |
| 0.50 | 0.24 | 0.41 | 0.22 | 0.12 | 0.11 |
| 0.55 | 0.25 | 0.42 | 0.39 | 0.18 | 0.09 |
| 0.60 | 0.29 | 0.36 | 0.48 | 0.20 | 0.08 |
| 0.65 | 0.42 | 0.35 | 0.42 | 0.15 | 0.14 |
| 0.70 | 0.61 | 0.32 | 0.40 | 0.12 | 0.45 |
| 0.75 | 0.75 | 0.21 | 0.35 | 0.19 | 0.76 |

| Pair | Mean ELF where the density is least |
| --- | --- |
| V–V | 0.31 |
| V–Sn | 0.22 |
| Ac–Sn | 0.22 |
| Ac–V | 0.11 |
| Ac–Ac | 0.11 |

Its maxima above 0.6 that lie over 0.45 Å from every nucleus mark bonding pairs, lone pairs, or the closed outer shell of an anion or a cation. One this close to a heavy atom can lie inside its core. In a void with almost no density the function is unreliable. This is the highest beside each site.

| Nearest site | ELF | Fractional position | Distance (Å) | Next nearest | Its distance (Å) |
| --- | --- | --- | --- | --- | --- |
| Ac | 0.85 | 0.000 0.000 0.438 | 0.82 | Sn | 2.88 |
| V5 | 0.80 | 0.000 0.000 0.762 | 0.54 | V1 | 2.52 |
| V4 | 0.79 | 0.000 0.000 0.038 | 0.49 | V5 | 2.08 |
| V3 | 0.78 | 0.571 0.214 0.062 | 0.48 | V2 | 2.22 |
| V1 | 0.78 | 0.679 0.357 0.275 | 0.46 | Sn | 2.59 |
| V2 | 0.78 | 0.786 0.393 0.888 | 0.47 | V3 | 2.18 |
| Sn | 0.70 | 0.321 0.643 0.450 | 1.56 | Ac | 2.52 |

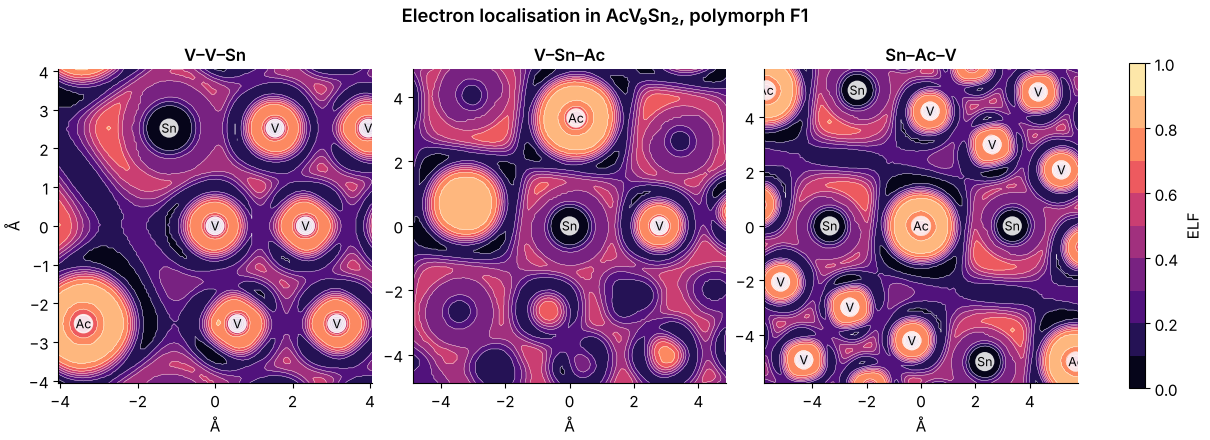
Ordering F1-1 (P-3m1). The electron localisation function of the valence electrons in planes through V–V–Sn, V–Sn–Ac and Sn–Ac–V. Atoms within 0.35 Å of a plane are labelled, and values inside their cores mean nothing. Any specks or ragged edges where the density is low are numerical noise.

VASP averages an electron's electrostatic energy in the smooth density over a small sphere round each nucleus. Between atoms of one element, a lower energy tends to bind the core electrons more tightly. It isn't a core level, which also feels exchange and correlation, and the true shape of the atom's own shells inside its sphere. So calculated core levels can split by more or less. These are VASP's values in eV, with the atoms in order of atomic number.

```
 average (electrostatic) potential at core
       1 -98.0058       2 -98.0657       3 -97.9230       4 -97.9230       5 -98.0657
       6 -98.0059       7 -97.9281       8 -98.1557       9 -98.1557      10 -77.2784
      11 -77.2785      12 -75.7545
```

| Site | Energy at the core (eV) | Below the element's mean (eV) | Madelung potential of the Bader charges (V) |
| --- | --- | --- | --- |
| Ac | -75.754 | 0.00 | -12.31 |
| V1 | -98.006 | -0.02 | -2.99 |
| V2 | -98.066 | +0.04 | +0.46 |
| V3 | -97.923 | -0.10 | +3.87 |
| V4 | -97.928 | -0.10 | +3.39 |
| V5 | -98.156 | +0.13 | -1.89 |
| Sn | -77.278 | 0.00 | +8.37 |

The Madelung potentials are Ewald sums over point charges at the other nuclei. A higher one binds electrons more tightly, but it leaves out the atom's own charge and the shapes of its neighbours, so it need not follow small shifts. Their energy, E = ½ Σ qV, is -1.77 eV per atom with the Bader charges.

## Ordering F1-2 (P-3m1)

The cell has 36 atoms, and these vectors in Å, which fix the axes x, y and z and all fractional coordinates: a₁ = (4.3706, 0.0000, 0.0000); a₂ = (-2.1853, 3.7851, 0.0000); a₃ = (0.0000, 0.0000, 39.2231). The density is that of r²SCAN+rVV10 in VASP at 600 eV, on a 9×9×1 mesh of k-points, and is tabulated on a grid of 64×64×576 points. No Hubbard U is added. The spins are collinear, with opposed sublattices, as in the relaxation, which need not be the lowest order.

```
       N       E                     dE             d eps       ncg     rms          rms(c)
DAV:   1     0.203325565196E+05    0.20333E+05   -0.11710E+05 78632   0.869E+03
DAV:   2     0.923129178047E+04   -0.11101E+05   -0.10454E+05 65048   0.273E+03
DAV:   3     0.212015703172E+04   -0.71111E+04   -0.69225E+04 77848   0.172E+03
DAV:   4    -0.266805871026E+03   -0.23870E+04   -0.22980E+04 86350   0.115E+03
DAV:   5    -0.740001042666E+03   -0.47320E+03   -0.44668E+03 77464   0.616E+02
DAV:   6    -0.904964671719E+03   -0.16496E+03   -0.15411E+03 87808   0.303E+02    0.771E+01
DAV:   7    -0.716242888471E+03    0.18872E+03   -0.78198E+02 88480   0.228E+02    0.415E+01
DAV:   8    -0.746346513169E+03   -0.30104E+02   -0.38262E+02 88560   0.163E+02    0.312E+01
DAV:   9    -0.763887948473E+03   -0.17541E+02   -0.20038E+02 88544   0.108E+02    0.294E+01
DAV:  10    -0.768154559842E+03   -0.42666E+01   -0.10555E+02 86224   0.829E+01    0.234E+01
DAV:  11    -0.773638962407E+03   -0.54844E+01   -0.68725E+01 85468   0.560E+01    0.180E+01
DAV:  12    -0.792161854677E+03   -0.18523E+02   -0.48035E+01 74236   0.691E+01    0.309E+01
DAV:  13    -0.777718996543E+03    0.14443E+02   -0.47430E+01 82600   0.566E+01    0.141E+01
DAV:  14    -0.779711103495E+03   -0.19921E+01   -0.41684E+01 81632   0.347E+01    0.994E+00
DAV:  15    -0.780880868687E+03   -0.11698E+01   -0.23434E+01 85624   0.270E+01    0.614E+00
DAV:  16    -0.781810409252E+03   -0.92954E+00   -0.11665E+01 85916   0.174E+01    0.470E+00
DAV:  17    -0.782569932341E+03   -0.75952E+00   -0.69309E+00 84608   0.145E+01    0.369E+00
DAV:  18    -0.782895437529E+03   -0.32551E+00   -0.36849E+00 84236   0.121E+01    0.278E+00
DAV:  19    -0.783130275973E+03   -0.23484E+00   -0.23500E+00 87408   0.768E+00    0.225E+00
DAV:  20    -0.783306546360E+03   -0.17627E+00   -0.12526E+00 88288   0.549E+00    0.222E+00
DAV:  21    -0.783407829695E+03   -0.10128E+00   -0.73622E-01 88480   0.366E+00    0.213E+00
DAV:  22    -0.783528316248E+03   -0.12049E+00   -0.61425E-01 88072   0.353E+00    0.167E+00
DAV:  23    -0.783647351202E+03   -0.11903E+00   -0.91951E-01 86336   0.390E+00    0.102E+00
DAV:  24    -0.783701045046E+03   -0.53694E-01   -0.47516E-01 88544   0.398E+00    0.687E-01
DAV:  25    -0.783737070980E+03   -0.36026E-01   -0.29285E-01 88512   0.233E+00    0.622E-01
DAV:  26    -0.783768344963E+03   -0.31274E-01   -0.29330E-01 87768   0.241E+00    0.356E-01
DAV:  27    -0.783787621615E+03   -0.19277E-01   -0.17369E-01 88280   0.208E+00    0.287E-01
DAV:  28    -0.783795850238E+03   -0.82286E-02   -0.82240E-02 88008   0.157E+00    0.282E-01
DAV:  29    -0.783803278857E+03   -0.74286E-02   -0.63466E-02 87576   0.982E-01    0.215E-01
DAV:  30    -0.783808054907E+03   -0.47761E-02   -0.41305E-02 81280   0.980E-01    0.188E-01
DAV:  31    -0.783811888062E+03   -0.38332E-02   -0.36522E-02 83056   0.742E-01    0.124E-01
DAV:  32    -0.783814471863E+03   -0.25838E-02   -0.23940E-02 78352   0.762E-01    0.901E-02
DAV:  33    -0.783816105512E+03   -0.16336E-02   -0.16189E-02 80768   0.531E-01    0.789E-02
DAV:  34    -0.783817251553E+03   -0.11460E-02   -0.10702E-02 61656   0.480E-01    0.690E-02
DAV:  35    -0.783818085011E+03   -0.83346E-03   -0.77630E-03 56536   0.362E-01    0.638E-02
DAV:  36    -0.783818651163E+03   -0.56615E-03   -0.50700E-03 55280   0.342E-01    0.625E-02
DAV:  37    -0.783819142718E+03   -0.49156E-03   -0.45063E-03 60432   0.268E-01    0.467E-02
DAV:  38    -0.783819557360E+03   -0.41464E-03   -0.44967E-03 65624   0.301E-01    0.254E-02
DAV:  39    -0.783819779287E+03   -0.22193E-03   -0.21457E-03 53896   0.264E-01    0.311E-02
DAV:  40    -0.783819972027E+03   -0.19274E-03   -0.20588E-03 53640   0.166E-01    0.231E-02
DAV:  41    -0.783820096550E+03   -0.12452E-03   -0.11256E-03 50456   0.186E-01    0.211E-02
DAV:  42    -0.783820160916E+03   -0.64366E-04   -0.62351E-04 48736   0.119E-01    0.313E-02
DAV:  43    -0.783820052768E+03    0.10815E-03   -0.36986E-04 51016   0.130E-01    0.822E-02
DAV:  44    -0.783820156363E+03   -0.10359E-03   -0.19125E-04 46192   0.825E-02    0.621E-02
DAV:  45    -0.783820287514E+03   -0.13115E-03   -0.86843E-04 54760   0.107E-01    0.227E-02
DAV:  46    -0.783820333869E+03   -0.46355E-04   -0.33987E-04 49528   0.127E-01    0.139E-02
DAV:  47    -0.783820368341E+03   -0.34472E-04   -0.36535E-04 53368   0.887E-02    0.164E-02
DAV:  48    -0.783820390442E+03   -0.22101E-04   -0.20374E-04 48424   0.971E-02    0.129E-02
DAV:  49    -0.783820404998E+03   -0.14556E-04   -0.15610E-04 45512   0.726E-02    0.155E-02
DAV:  50    -0.783820416270E+03   -0.11273E-04   -0.14559E-04 45288   0.782E-02    0.164E-02
DAV:  51    -0.783820427420E+03   -0.11150E-04   -0.11791E-04 45520   0.706E-02    0.168E-02
DAV:  52    -0.783820426123E+03    0.12978E-05   -0.45886E-05 37880   0.706E-02
   1 F= -.78382043E+03 E0= -.78376456E+03  d E =-.111735E+00  mag=     7.2460
```

This is critic2's table, with the atoms in order of atomic number. Volumes are in bohr³, each of 0.14818 Å³. The last column has the valence electrons in each basin, and the columns cp, ncp and mult, which label the sites, aren't used. Nor are Pop and Lap, the sums of the whole density and its Laplacian, which the cusps spoil.

```
* Integrated atomic properties
# Integrable properties 1 to 4
# Id   cp   ncp   Name  Z   mult     Volume            Pop             Lap          electrons
  1    1    1      V    23  --   9.91672286E+01  2.18477639E+01  9.60296411E+00  1.28792296E+01
  2    2    2      V    23  --   8.87077355E+01  2.23905511E+01 -4.76726747E+01  1.29712904E+01
  3    3    3      V    23  --   8.88648408E+01  2.24806743E+01 -9.55013666E+00  1.29714259E+01
  4    4    4      V    23  --   9.91682714E+01  2.19750441E+01  3.53774180E+00  1.28814179E+01
  5    5    5      V    23  --   8.79312429E+01  2.19217309E+01 -1.26401823E+00  1.28047762E+01
  6    6    6      V    23  --   8.78962940E+01  2.17703705E+01 -2.05319404E+00  1.28033439E+01
  7    7    7      V    23  --   8.95647552E+01  3.93039114E+01  7.66096974E+01  1.28740501E+01
  8    8    8      V    23  --   9.40980025E+01  2.74846577E+01  3.43755719E+01  1.27827757E+01
  9    9    9      V    23  --   9.41741353E+01  2.37550995E+01  2.96893337E+01  1.27826106E+01
  10   10   10     V    23  --   9.44721034E+01  2.43278740E+01  5.28755614E+02  1.27808794E+01
  11   11   11     V    23  --   8.88921088E+01  2.21554861E+01 -1.06844689E+01  1.29774585E+01
  12   12   11     V    23  --   8.88829350E+01  2.21551139E+01 -1.07034064E+01  1.29770727E+01
  13   13   12     V    23  --   9.91242159E+01  2.24031022E+01  4.84218755E+00  1.28880271E+01
  14   14   13     V    23  --   8.81081880E+01  2.19268631E+01 -1.60126177E+00  1.28041258E+01
  15   15   13     V    23  --   8.81084063E+01  2.19266749E+01 -1.60766816E+00  1.28039140E+01
  16   16   14     V    23  --   8.97505331E+01  2.51466642E+01 -4.41917195E+01  1.28720287E+01
  17   17   12     V    23  --   9.91183660E+01  2.24029750E+01  4.83488494E+00  1.28879148E+01
  18   18   10     V    23  --   9.44770864E+01  2.43279972E+01  5.26237931E+02  1.27809213E+01
  19   19   6      V    23  --   8.78919121E+01  2.17705673E+01 -1.98863119E+00  1.28034260E+01
  20   20   5      V    23  --   8.79277729E+01  2.19220689E+01 -1.23997021E+00  1.28050601E+01
  21   21   4      V    23  --   9.91776667E+01  2.19750639E+01  3.53682870E+00  1.28814189E+01
  22   22   3      V    23  --   8.88646353E+01  2.24808064E+01 -9.57057572E+00  1.29715074E+01
  23   23   2      V    23  --   8.87170086E+01  2.23910437E+01 -4.78569627E+01  1.29717522E+01
  24   24   1      V    23  --   9.91712009E+01  2.18476028E+01  9.60207242E+00  1.28791127E+01
  25   25   14     V    23  --   8.97501298E+01  2.51466076E+01 -4.43362033E+01  1.28720195E+01
  26   26   9      V    23  --   9.41960988E+01  2.37555602E+01  2.95242688E+01  1.27830553E+01
  27   27   8      V    23  --   9.41201290E+01  2.74852626E+01  3.43437929E+01  1.27833210E+01
  28   28   15     Sn   50  --   2.14417659E+02  4.94381284E+01 -9.08776959E+00  1.53665758E+01
  29   29   16     Sn   50  --   2.14576754E+02  4.94210382E+01 -4.65902226E+00  1.53634606E+01
  30   30   17     Sn   50  --   2.17957914E+02  4.94130859E+01 -7.61887763E+02  1.53751126E+01
  31   31   17     Sn   50  --   2.17949126E+02  4.94129716E+01 -7.40174670E+02  1.53749616E+01
  32   32   16     Sn   50  --   2.14560174E+02  4.94210135E+01 -4.50799350E+00  1.53634143E+01
  33   33   15     Sn   50  --   2.14406089E+02  4.94381672E+01 -9.00208413E+00  1.53666012E+01
  34   34   18     Ac   89  --   1.99778381E+02  4.02694187E+02 -4.76042913E+01  9.51533578E+00
  35   35   19     Ac   89  --   1.95080249E+02  8.75171594E+03  5.63470462E+02  9.48476859E+00
  36   36   18     Ac   89  --   1.99801520E+02  4.02694710E+02 -4.77188655E+01  9.51583214E+00
------------------------------------------------------------------------------------------------
  Sum                            4.37885087E+03  1.04921264E+04 -1.92956406E-09  4.67999998E+02
```
